# The vibrations of Tb2H5Cl

The nominal charges in Tb2H5Cl are Tb +3, H -1 and Cl -1. These are the harmonic vibrations of its low states, in a learned interatomic potential.

## S1, at 0.0 meV/atom

Harmonic phonons, in a supercell of 144 atoms: the mean frequency is 20.67 THz and the highest 42.90 THz.
This small supercell only interpolates most wave vectors, so imaginary modes in it are weak evidence of instability. They came out at q = (0, 0, 0), 0.70i THz; q = (0, 0, 0.5), 0.69i THz (its cell is too large to follow).
On the mesh, 0.1% of the modes came out below 0.3i THz. Imaginary modes count as real in what follows.
The zero-point energy is 128.3 meV/atom. The vibrational free energy is 104.5 meV/atom at 300 K and -55.6 at 900 K, with entropies of 1.83 and 4.15 k per atom.

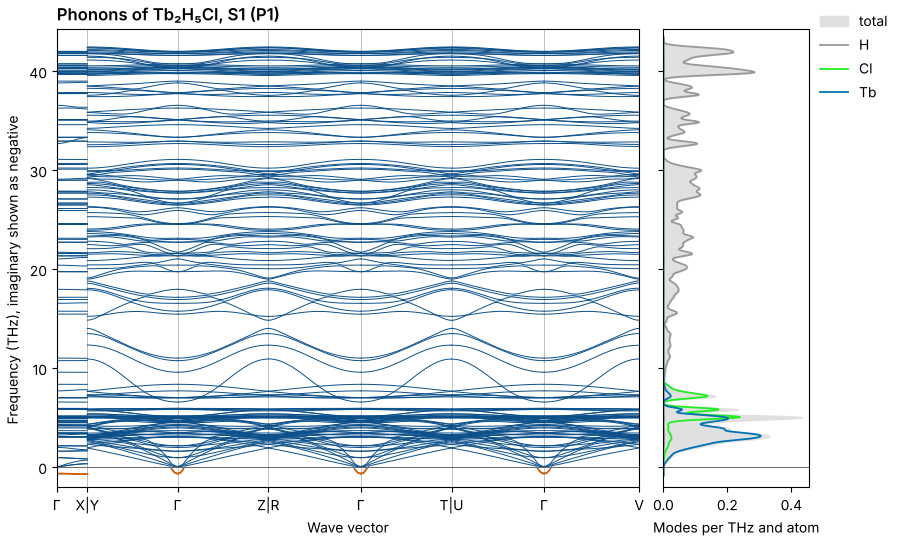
The phonon dispersion of S1, the lowest state, and its density of states by element, from finite displacements in a supercell of 1536 atoms in the learned potential, with no splitting of longitudinal and transverse optical modes at Γ. Branches fall to 0.70i THz, though under 0.05% of the mesh's modes lie below 0.3i THz, so it is dynamically unstable. The top tenth of the frequency range, which ends near 42.6 THz, is 100% H by kinetic energy.

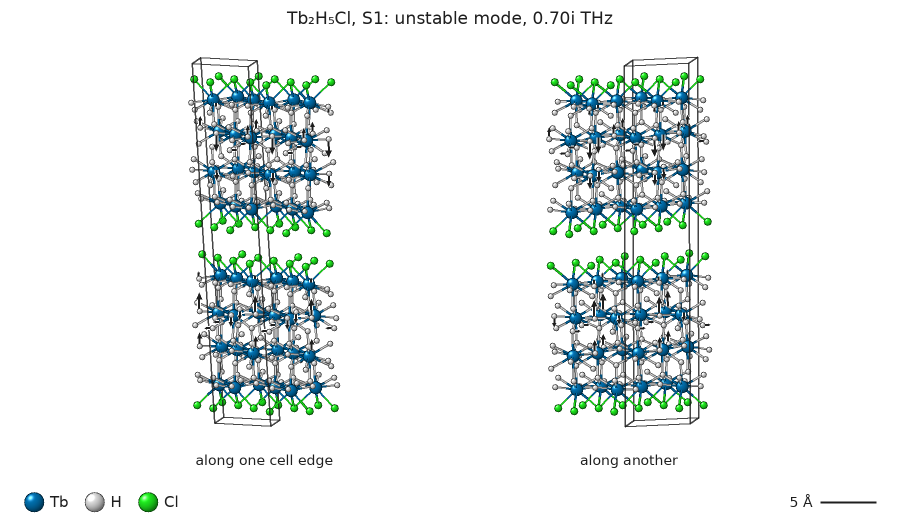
The softest mode of S1 among the wave vectors that the supercell holds, 0.70i THz at q = (0, 0, 0.5) in the primitive cell's axes, which is 50% H and 42% Tb by kinetic energy. Moved along it and relaxed, the structure gained nothing. The arrows give the atoms' displacements, much enlarged and seen along two edges of the cell. Those under 15% of the largest are left out.

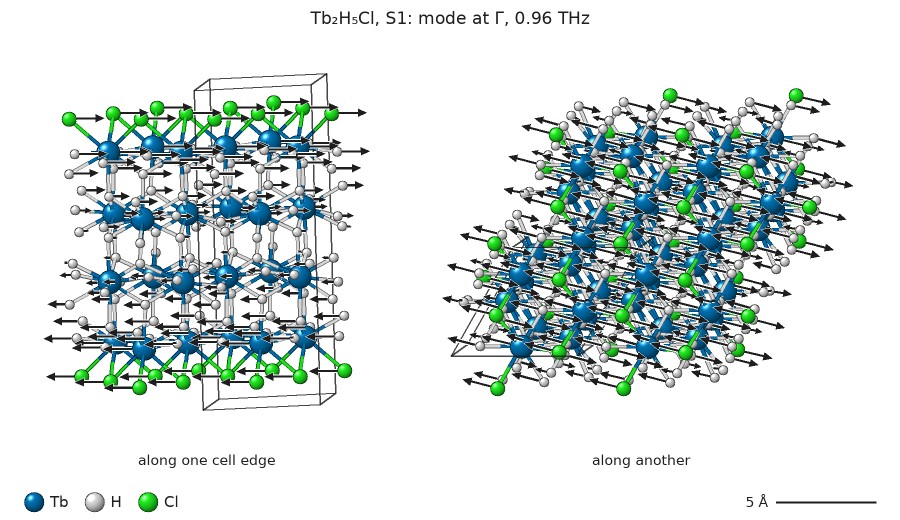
The lowest real optical mode at Γ, in S1: 0.96 THz (32 cm⁻¹). By kinetic energy it is 84% Tb and 15% Cl. The arrows give the atoms' displacements, much enlarged and seen along two edges of the cell. Those under 15% of the largest are left out.

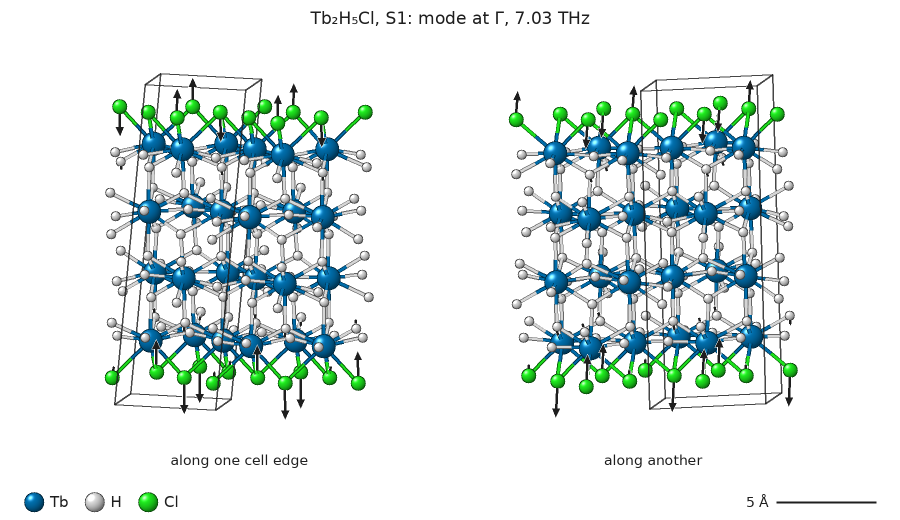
The mode at Γ in which Cl carries most of the motion, in S1: 7.03 THz (235 cm⁻¹). By kinetic energy it is 91% Cl. The arrows give the atoms' displacements, much enlarged and seen along two edges of the cell. Those under 15% of the largest are left out.

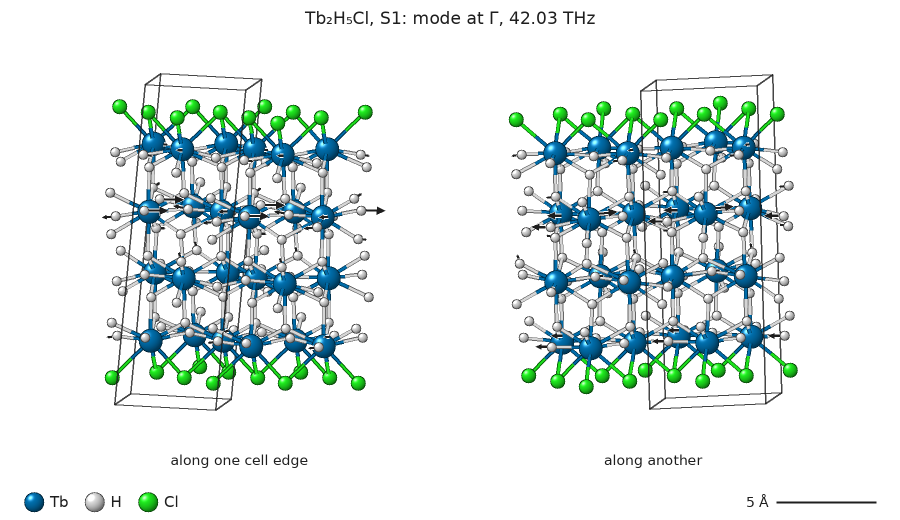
The highest mode at Γ, in S1: 42.03 THz (1402 cm⁻¹). By kinetic energy it is 100% H. The arrows give the atoms' displacements, much enlarged and seen along two edges of the cell. Those under 15% of the largest are left out.

## S2, at +0.2 meV/atom

Harmonic phonons, in a supercell of 144 atoms: the mean frequency is 20.67 THz and the highest 42.92 THz.
At the few wave vectors tested for instability, no mode lies below 0.3i THz.
The zero-point energy is 128.2 meV/atom. The vibrational free energy is 104.4 meV/atom at 300 K and -55.7 at 900 K, with entropies of 1.83 and 4.15 k per atom.

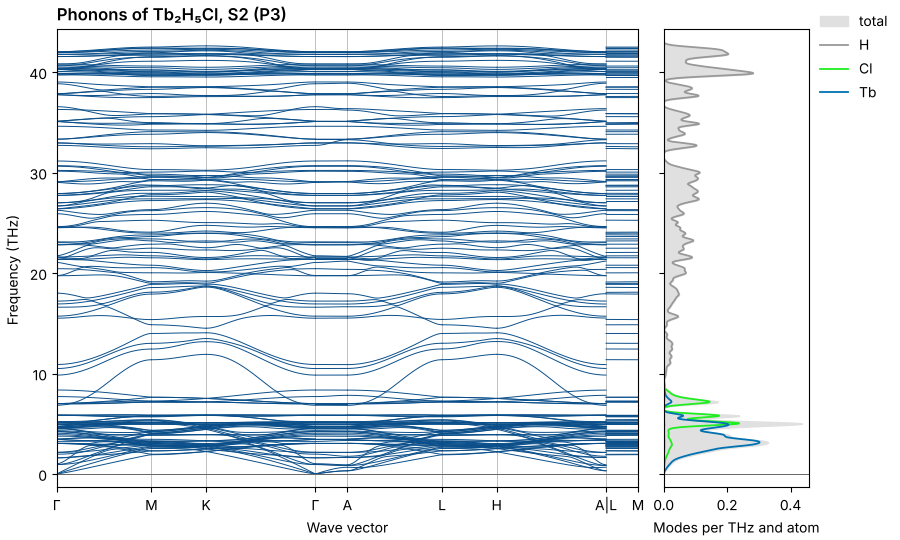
The phonon dispersion of S2, at +0.2 meV/atom, and its density of states by element, from finite displacements in a supercell of 1536 atoms in the learned potential, with no splitting of longitudinal and transverse optical modes at Γ. No branch is imaginary. The top tenth of the frequency range, which ends near 42.6 THz, is 100% H by kinetic energy, and the lowest 15% of the modes are 90% Tb.

## S3, at +0.6 meV/atom

Harmonic phonons, in a supercell of 112 atoms: the mean frequency is 20.58 THz and the highest 43.79 THz.
At Γ, in THz: 0.00 0.00 0.00 0.96 0.96 1.60 1.60 2.00 2.15 2.15 3.25 4.27 4.90 4.90 5.02 5.02 7.71 8.37 14.13 16.21 20.66 20.90 20.91 20.93 21.93 21.94 22.61 22.62 25.90 25.91 26.48 26.49 27.10 27.11 31.71 34.05 36.05 36.27 38.47 38.82 40.32 40.32 40.32 40.32 41.31 41.32 41.36 41.37
Unstable at q = (0.333, -0.333, -0.333), 4.77i THz; q = (0.333, -0.333, 0.333), 4.77i THz; q = (0.333, -0.333, 0), 4.77i THz.
Following a mode lowered the energy by 0.6 meV/atom, so this is a saddle point.
The zero-point energy is 127.7 meV/atom. The vibrational free energy is 103.2 meV/atom at 300 K and -59.0 at 900 K, with entropies of 1.87 and 4.19 k per atom.

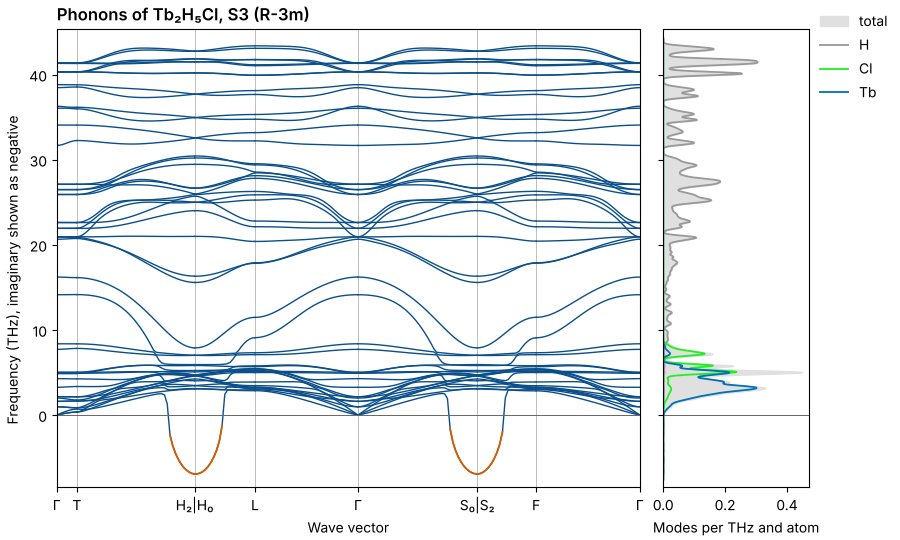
The phonon dispersion of S3, at +0.6 meV/atom, and its density of states by element, from finite displacements in a supercell of 1152 atoms in the learned potential, with no splitting of longitudinal and transverse optical modes at Γ. Branches fall to 6.94i THz, and 0.3% of all modes lie below 0.3i THz, so it is dynamically unstable. The top tenth of the frequency range, which ends near 43.4 THz, is 100% H by kinetic energy.

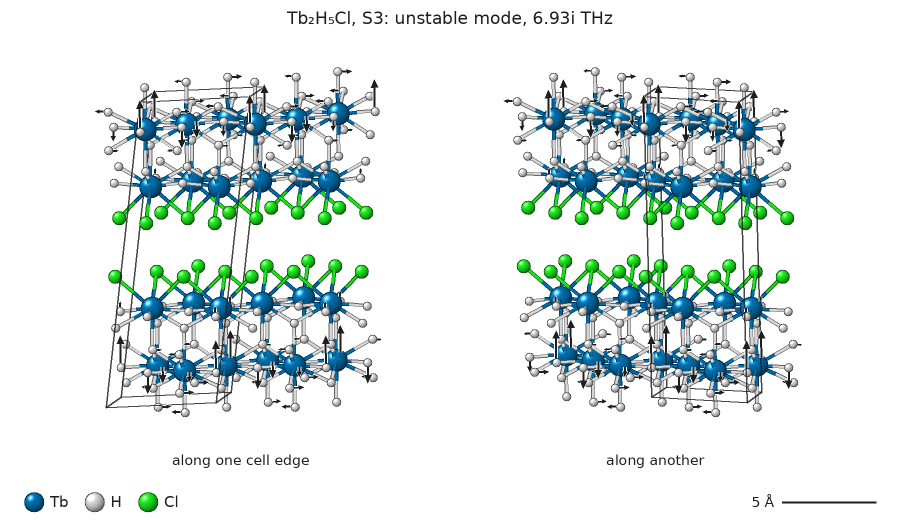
The softest mode of S3 among the wave vectors that the supercell holds, 6.93i THz at q = (0.333, -0.333, 0) in the primitive cell's axes, which is 98% H by kinetic energy. Moved along it and relaxed, the structure fell by 0.6 meV/atom. The arrows give the atoms' displacements, much enlarged and seen along two edges of the cell. Those under 15% of the largest are left out.
